# The vibrations of Cd5Bi6PbO18F6

The nominal charges in Cd5Bi6PbO18F6 are Cd +2, Bi +5, Pb +2, O -2 and F -1. These are the harmonic vibrations of its low states, in a learned interatomic potential.

## S1, at 0.0 meV/atom

Harmonic phonons, in a supercell of 72 atoms: the mean frequency is 8.23 THz and the highest 47.72 THz.
This small supercell only interpolates most wave vectors, so imaginary modes in it are weak evidence of instability. They came out at q = (0, 0.5, 0.5), 1.10i THz (its cell is too large to follow); q = (0, 0.5, 0), 0.90i THz (its cell is too large to follow); q = (0.5, 0, 0), 0.68i THz (its cell is too large to follow); q = (0.5, 0, 0.5), 0.61i THz (its cell is too large to follow).
On the mesh, 0.6% of the modes came out below 0.3i THz. Imaginary modes count as real in what follows.
The zero-point energy is 51.1 meV/atom. The vibrational free energy is 3.5 meV/atom at 300 K and -269.0 at 900 K, with entropies of 3.51 and 6.55 k per atom.

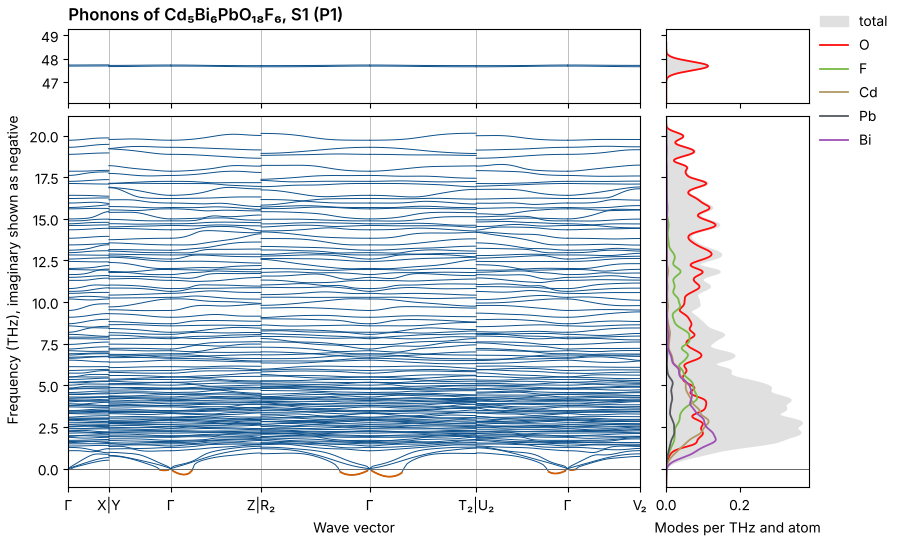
The phonon dispersion of S1, the lowest state, and its density of states by element, from finite displacements in a supercell of 576 atoms in the learned potential, with no splitting of longitudinal and transverse optical modes at Γ (the frequency axis is broken). A branch dips to 0.49i THz, but only where it is interpolated: at the wave vectors that the supercell holds, none is imaginary. The search's smaller supercell had given 1.10i THz at q = (0, 0.5, 0.5), which this one doesn't bear out. The top tenth of the frequency range, which ends near 47.7 THz, is 100% O by kinetic energy, and the lowest 15% of the modes are 43% Bi, 24% O and 22% Cd.

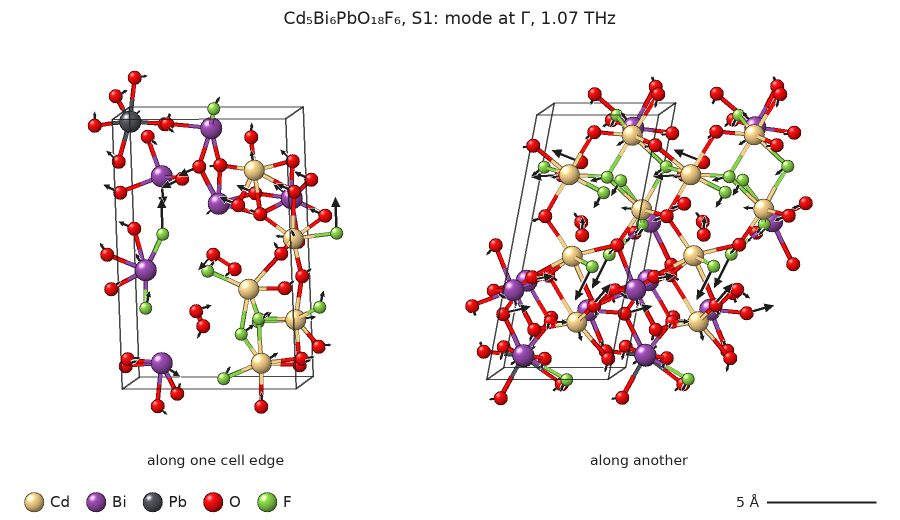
The lowest optical mode at Γ, in S1: 1.07 THz (36 cm⁻¹). By kinetic energy it is 65% Bi, 14% Cd and 12% O. The arrows give the atoms' displacements, much enlarged and seen along two edges of the cell. Those under 15% of the largest are left out.

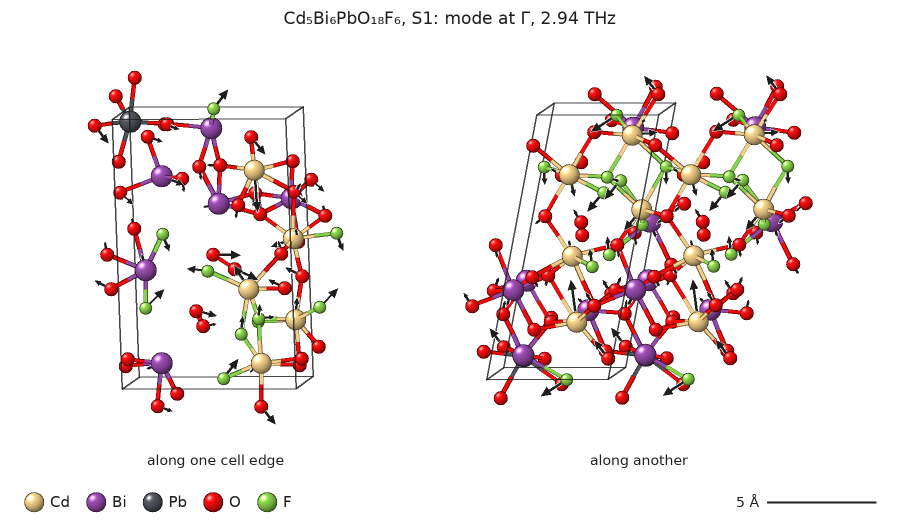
The mode at Γ in which Cd carries most of the motion, in S1: 2.94 THz (98 cm⁻¹). By kinetic energy it is 61% Cd and 20% Bi. The arrows give the atoms' displacements, much enlarged and seen along two edges of the cell. Those under 15% of the largest are left out.

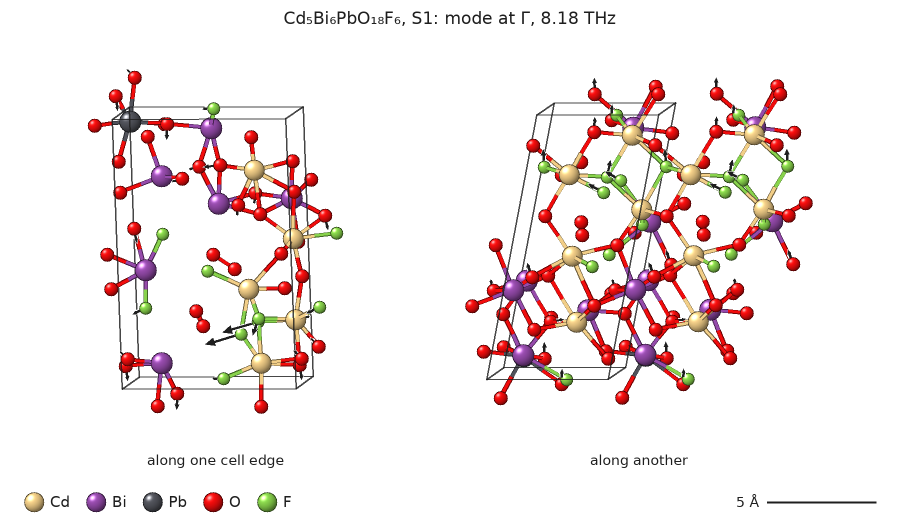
The mode at Γ in which F carries most of the motion, in S1: 8.18 THz (273 cm⁻¹). By kinetic energy it is 63% F, 21% O and 14% Cd. The arrows give the atoms' displacements, much enlarged and seen along two edges of the cell. Those under 15% of the largest are left out.

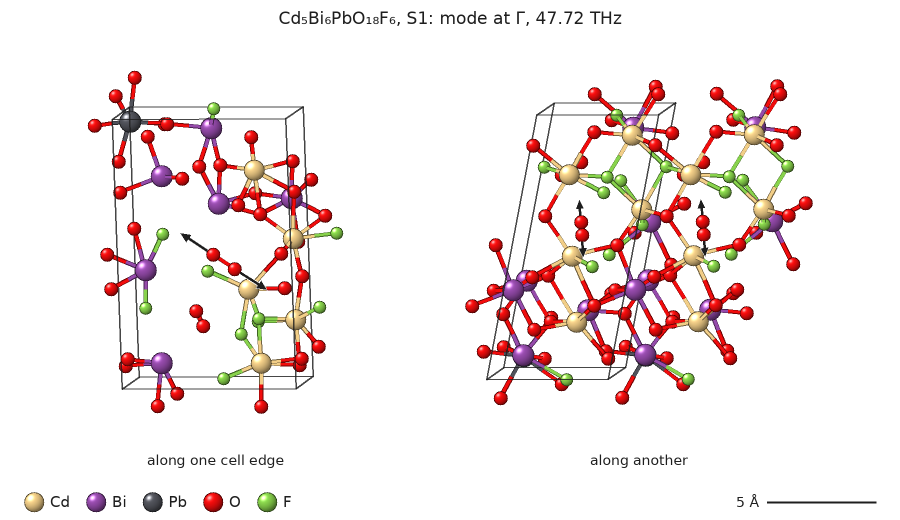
The highest mode at Γ, in S1: 47.72 THz (1592 cm⁻¹). By kinetic energy it is 100% O. The arrows give the atoms' displacements, much enlarged and seen along two edges of the cell. Those under 15% of the largest are left out.

## S33, at +13.9 meV/atom

Harmonic phonons, in a supercell of 72 atoms: the mean frequency is 8.18 THz and the highest 48.06 THz.
This small supercell only interpolates most wave vectors, so imaginary modes in it are weak evidence of instability. They came out at q = (0, 0.5, 0.5), 0.98i THz (its cell is too large to follow); q = (0.5, 0, 0), 0.94i THz (its cell is too large to follow); q = (0.5, 0, 0.5), 0.87i THz (its cell is too large to follow); q = (0, 0.5, 0), 0.71i THz (its cell is too large to follow).
On the mesh, 1.0% of the modes came out below 0.3i THz. Imaginary modes count as real in what follows.
The zero-point energy is 50.9 meV/atom. The vibrational free energy is 2.3 meV/atom at 300 K and -272.5 at 900 K, with entropies of 3.55 and 6.60 k per atom.

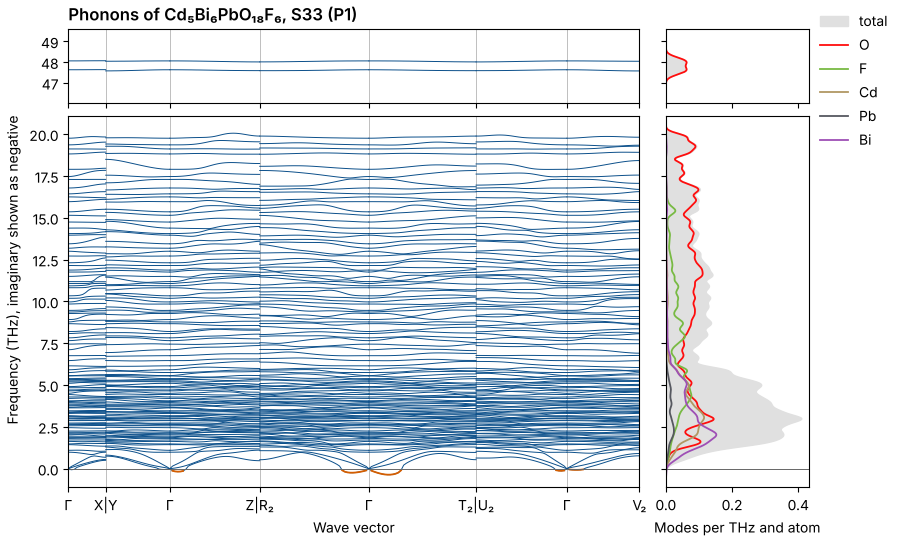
The phonon dispersion of S33, at +13.9 meV/atom, and its density of states by element, from finite displacements in a supercell of 576 atoms in the learned potential, with no splitting of longitudinal and transverse optical modes at Γ (the frequency axis is broken). A branch dips to 0.36i THz, but only where it is interpolated: at the wave vectors that the supercell holds, none is imaginary. The search's smaller supercell had given 0.98i THz at q = (0, 0.5, 0.5), which this one doesn't bear out. The top tenth of the frequency range, which ends near 48.1 THz, is 100% O by kinetic energy, and the lowest 15% of the modes are 44% Bi, 23% O and 21% Cd.

## S37, at +14.4 meV/atom

Harmonic phonons, in a supercell of 72 atoms: the mean frequency is 8.34 THz and the highest 48.24 THz.
This small supercell only interpolates most wave vectors, so imaginary modes in it are weak evidence of instability. They came out at q = (0, 0.5, 0.5), 1.35i THz (its cell is too large to follow); q = (0, 0.5, 0), 1.01i THz (its cell is too large to follow); q = (0.5, 0, 0), 0.69i THz (its cell is too large to follow); q = (0.5, 0, 0.5), 0.52i THz (its cell is too large to follow).
On the mesh, 0.9% of the modes came out below 0.3i THz. Imaginary modes count as real in what follows.
The zero-point energy is 51.8 meV/atom. The vibrational free energy is 5.2 meV/atom at 300 K and -264.2 at 900 K, with entropies of 3.45 and 6.49 k per atom.

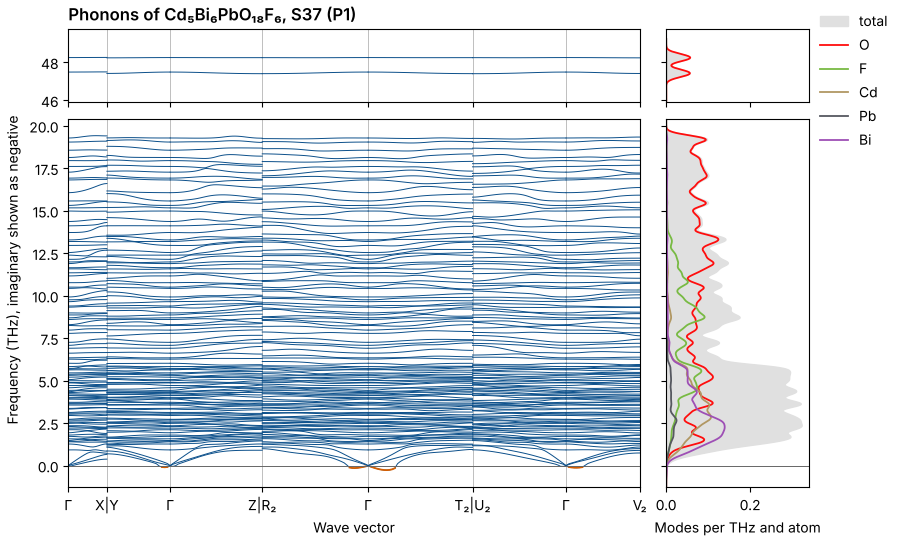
The phonon dispersion of S37, at +14.4 meV/atom, and its density of states by element, from finite displacements in a supercell of 576 atoms in the learned potential, with no splitting of longitudinal and transverse optical modes at Γ (the frequency axis is broken). A branch dips to 0.27i THz, but only where it is interpolated: at the wave vectors that the supercell holds, none is imaginary. The search's smaller supercell had given 1.35i THz at q = (0, 0.5, 0.5), which this one doesn't bear out. The top tenth of the frequency range, which ends near 48.3 THz, is 100% O by kinetic energy, and the lowest 15% of the modes are 45% Bi, 24% O and 21% Cd.
